# Isotope shifts of the vibrations: Cd5Bi6PbO18F6, polymorph F1

The nominal charges in Cd5Bi6PbO18F6 are Cd +2, Bi +5, Pb +2, O -2 and F -1.

## Ordering F1-1 (P1)

It stands for 60% of the polymorph at 300 K. Its modes are its own, so what follows isn't averaged with other orderings.

The modes are from r²SCAN+rVV10, in our DFT code. The log of the vibrations tells of the spins.

Changing an isotope changes the masses and leaves the force constants alone, so the shifts show which atoms each line belongs to. The dynamical matrix was built again from the force constants that were calculated for the vibrations at Γ, with each of the elements below in turn given another mass, and modes were paired by the overlap of their eigenvectors. A star marks a pair whose squared overlap is under 0.7, where the new mass mixes neighbouring modes and the shift means little. The masses are physical constants.

| Element | Usual mass (amu) | Substituted mass (amu) |
| --- | --- | --- |
| O | 15.999 | 17.999 |
| Cd | 112.414 | 115.905 |

| cm⁻¹ | Symmetry | O's share (%), and shift with ¹⁸O (cm⁻¹) | Cd's share (%), and shift with ¹¹⁶Cd (cm⁻¹) |
| --- | --- | --- | --- |
| 37.5 | A | 11, -0.27 | 14, -0.08 |
| 40.1 | A | 12, -0.32 | 26, -0.16 |
| 44.4 | A | 23, -0.69 | 20, -0.14 |
| 48.8 | A | 31, -0.99 | 17, -0.13 |
| 51.2 | A | 29, -1.25 | 18, -0.15 |
| 53.6 | A | 13, -0.31 | 17, -0.14 |
| 54.0 | A | 59, -1.53 | 8, -0.06 |
| 60.4 | A | 8, -0.10* | 42, -0.38 |
| 62.0 | A | 34, -2.17* | 27, -0.28 |
| 62.6 | A | 43, -0.71* | 20, -0.17 |
| 69.2 | A | 47, -2.12 | 22, -0.24 |
| 73.4 | A | 17, -0.69 | 24, -0.28 |
| 74.9 | A | 56, -2.64 | 11, -0.12 |
| 78.6 | A | 18, -0.93 | 27, -0.33 |
| 80.9 | A | 15, -0.95 | 27, -0.35 |
| 82.6 | A | 34, -1.41 | 22, -0.27 |
| 85.5 | A | 27, -1.49 | 23, -0.30 |
| 86.0 | A | 20, -0.90 | 30, -0.39 |
| 91.6 | A | 21, -1.52 | 25, -0.37 |
| 93.1 | A | 36, -1.57 | 26, -0.37 |
| 97.1 | A | 14, -0.89* | 47, -0.70 |
| 98.3 | A | 30, -1.62* | 30, -0.43 |
| 100.1 | A | 10, -0.86 | 28, -0.46 |
| 101.5 | A | 19, -0.99 | 40, -0.60 |
| 104.8 | A | 28, -1.45 | 27, -0.41 |
| 109.0 | A | 15, -0.95 | 28, -0.48 |
| 111.4 | A | 11, -0.28* | 45, -0.78 |
| 114.7 | A | 12, -0.60 | 50, -0.86 |
| 116.3 | A | 81, -6.09* | 7, -0.12 |
| 121.1 | A | 9, -0.67 | 47, -0.87 |
| 124.1 | A | 19, -1.62 | 22, -0.42 |
| 125.0 | A | 13, -0.94 | 12, -0.24 |
| 129.3 | A | 21, -1.39 | 18, -0.35 |
| 133.9 | A | 69, -6.64 | 10, -0.30 |
| 134.7 | A | 42, -2.70 | 22, -0.41 |
| 135.9 | A | 13, -0.71 | 29, -0.59 |
| 138.5 | A | 11, -1.14 | 39, -0.80 |
| 144.6 | A | 16, -0.65* | 12, -0.27 |
| 145.7 | A | 16, -0.60* | 21, -0.47 |
| 149.5 | A | 68, -7.10* | 10, -0.22 |
| 150.5 | A | 21, -1.92 | 40, -0.89 |
| 157.9 | A | 29, -1.44* | 7, -0.17 |
| 159.7 | A | 56, -6.70* | 13, -0.32 |
| 164.2 | A | 11, -0.94 | 16, -0.40 |
| 165.9 | A | 25, -2.41 | 8, -0.19 |
| 169.6 | A | 25, -2.33 | 24, -0.62 |
| 175.3 | A | 17, -1.96 | 14, -0.41 |
| 177.5 | A | 16, -1.72 | 48, -1.25 |
| 179.6 | A | 41, -4.53* | 15, -0.40 |
| 183.4 | A | 17, -2.70* | 16, -0.44 |
| 186.9 | A | 32, -2.97* | 27, -0.81 |
| 193.0 | A | 54, -4.96 | 13, -0.35 |
| 203.3 | A | 38, -4.83 | 18, -0.53 |
| 212.4 | A | 41, -6.29 | 18, -0.58 |
| 216.6 | A | 42, -4.21 | 14, -0.42 |
| 222.3 | A | 36, -6.14 | 13, -0.42 |
| 227.5 | A | 40, -4.75* | 13, -0.45 |
| 232.8 | A | 31, -4.79* | 5, -0.19 |
| 235.1 | A | 74, -9.43* | 3, -0.10 |
| 237.6 | A | 47, -7.69* | 7, -0.23 |
| 240.1 | A | 63, -6.92* | 7, -0.23 |
| 252.2 | A | 71, -10.17 | 3, -0.13 |
| 254.3 | A | 49, -6.20 | 4, -0.17 |
| 262.9 | A | 70, -9.75 | 6, -0.22 |
| 269.4 | A | 30, -6.46 | 10, -0.40 |
| 281.5 | A | 68, -11.15* | 6, -0.27 |
| 283.1 | A | 50, -6.34* | 4, -0.18 |
| 295.3 | A | 72, -12.05 | 3, -0.12 |
| 312.4 | A | 40, -8.68 | 8, -0.39 |
| 327.7 | A | 75, -14.50 | 3, -0.17 |
| 335.7 | A | 64, -12.55* | 3, -0.17 |
| 341.4 | A | 80, -15.29 | 1, -0.07 |
| 349.3 | A | 83, -16.27 | 4, -0.21 |
| 357.3 | A | 44, -12.20* | 5, -0.29 |
| 364.7 | A | 77, -16.19 | 3, -0.19 |
| 368.0 | A | 72, -12.63* | 3, -0.16 |
| 377.6 | A | 63, -13.76 | 4, -0.23 |
| 384.9 | A | 38, -10.43 | 9, -0.54 |
| 390.3 | A | 91, -19.98 | 1, -0.03 |
| 400.8 | A | 92, -20.28 | 0, -0.02 |
| 402.3 | A | 79, -19.17 | 2, -0.10 |
| 409.9 | A | 68, -14.73* | 2, -0.11 |
| 415.8 | A | 78, -18.54 | 3, -0.21 |
| 423.0 | A | 90, -18.76* | 1, -0.05 |
| 431.0 | A | 93, -22.35 | 1, -0.06 |
| 446.1 | A | 92, -23.22 | 1, -0.08 |
| 465.5 | A | 91, -23.92 | 1, -0.06 |
| 474.4 | A | 92, -25.42 | 1, -0.04 |
| 477.3 | A | 88, -23.18 | 1, -0.04 |
| 485.6 | A | 95, -26.09 | 0, -0.02 |
| 489.7 | A | 93, -25.73 | 0, -0.04 |
| 497.5 | A | 94, -26.71 | 0, -0.03 |
| 504.7 | A | 94, -27.05 | 0, -0.02 |
| 513.9 | A | 94, -27.57 | 1, -0.11 |
| 521.6 | A | 96, -28.46 | 0, -0.03 |
| 530.1 | A | 96, -28.99 | 0, -0.03 |
| 554.3 | A | 95, -29.83 | 2, -0.15 |
| 562.4 | A | 98, -31.41 | 0, -0.01 |
| 569.8 | A | 94, -30.50 | 0, -0.03 |
| 575.7 | A | 97, -31.71 | 0, -0.04 |
| 600.4 | A | 97, -33.29 | 0, -0.04 |
| 620.1 | A | 98, -34.60 | 0, -0.01 |
| 636.3 | A | 97, -35.36 | 0, -0.01 |
| 1585.6 | A | 100, -90.69 | 0, 0.00 |
| 1590.8 | A | 100, -90.99 | 0, 0.00 |

For a small change of mass, or a mode that the element dominates, and unless the mode mixes with a near one of its own symmetry, a shift is close to ω[√(1 − s(1 − m/m′)) − 1], where m and m′ are the two masses and s is the element's share of the kinetic energy. That is exact for a diatomic molecule, and for any mode to first order in the change of mass. For the mode at 1591 cm⁻¹ (A) with ¹⁸O that is 1590.8 × [√(1 − 1.000 × 0.1111) − 1] = -90.99 cm⁻¹, against -90.99 from the whole matrix. The shifts are harmonic, and leave out the change of volume and the disorder of a mixture of isotopes.

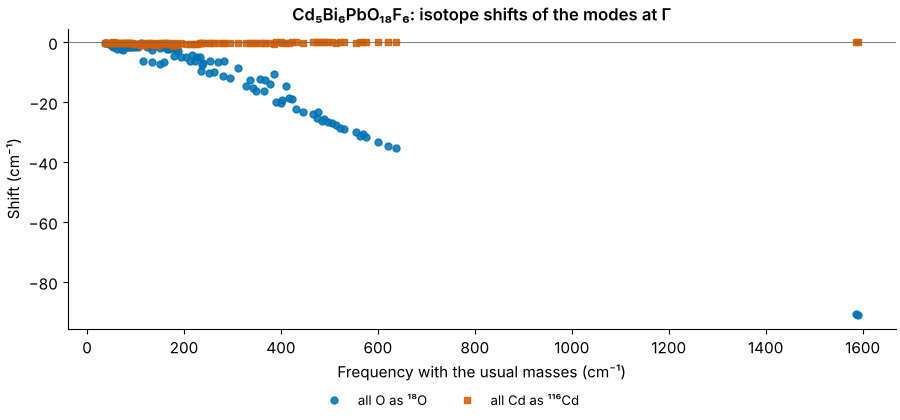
How far each real mode at Γ of ordering F1-1 (P1) moves when all atoms of one element are given another isotope's mass.

## Ordering F1-6 (P1)

It stands for 40% of the polymorph at 300 K. Its modes are its own, so what follows isn't averaged with other orderings.

The modes are from r²SCAN+rVV10, in our DFT code. The log of the vibrations tells of the spins.

Changing an isotope changes the masses and leaves the force constants alone, so the shifts show which atoms each line belongs to. The dynamical matrix was built again from the force constants that were calculated for the vibrations at Γ, with each of the elements below in turn given another mass, and modes were paired by the overlap of their eigenvectors. A star marks a pair whose squared overlap is under 0.7, where the new mass mixes neighbouring modes and the shift means little. The masses are physical constants.

| Element | Usual mass (amu) | Substituted mass (amu) |
| --- | --- | --- |
| O | 15.999 | 17.999 |
| Cd | 112.414 | 115.905 |

| cm⁻¹ | Symmetry | O's share (%), and shift with ¹⁸O (cm⁻¹) | Cd's share (%), and shift with ¹¹⁶Cd (cm⁻¹) |
| --- | --- | --- | --- |
| 40.3 | A | 13, -0.35 | 26, -0.16 |
| 41.3 | A | 16, -0.41 | 23, -0.15 |
| 44.5 | A | 15, -0.41 | 13, -0.09 |
| 47.2 | A | 15, -0.44 | 22, -0.16 |
| 51.5 | A | 15, -0.50 | 17, -0.14 |
| 55.6 | A | 16, -0.60 | 31, -0.27 |
| 62.0 | A | 32, -1.26 | 22, -0.22 |
| 64.1 | A | 12, -0.45 | 25, -0.24 |
| 68.0 | A | 15, -0.82 | 16, -0.17 |
| 70.6 | A | 58, -2.31 | 7, -0.08 |
| 73.1 | A | 40, -1.59 | 11, -0.12 |
| 79.1 | A | 19, -0.80 | 21, -0.27 |
| 79.8 | A | 39, -2.34 | 11, -0.14 |
| 82.1 | A | 18, -0.68 | 26, -0.39 |
| 82.8 | A | 17, -0.68 | 27, -0.28 |
| 86.2 | A | 10, -0.46 | 33, -0.44 |
| 87.2 | A | 24, -1.37 | 27, -0.34 |
| 90.1 | A | 8, -0.46 | 27, -0.40 |
| 91.9 | A | 14, -0.86 | 37, -0.50 |
| 96.3 | A | 23, -1.72 | 42, -0.61 |
| 98.7 | A | 61, -3.12 | 11, -0.17 |
| 102.9 | A | 13, -0.89 | 27, -0.44 |
| 104.6 | A | 19, -1.71* | 32, -0.51 |
| 106.3 | A | 44, -2.01* | 22, -0.37 |
| 107.2 | A | 17, -1.08 | 35, -0.58 |
| 114.1 | A | 36, -3.60* | 23, -0.42 |
| 115.7 | A | 28, -2.10* | 29, -0.53 |
| 116.2 | A | 30, -2.10* | 38, -0.72 |
| 117.8 | A | 35, -1.75* | 25, -0.40 |
| 119.7 | A | 36, -1.75 | 35, -0.59 |
| 125.4 | A | 36, -3.11 | 24, -0.48 |
| 126.4 | A | 14, -0.99 | 36, -0.69 |
| 130.5 | A | 30, -2.47 | 27, -0.53 |
| 132.1 | A | 13, -1.41* | 29, -0.59 |
| 133.5 | A | 44, -1.94* | 14, -0.29 |
| 140.2 | A | 12, -1.09 | 50, -1.11 |
| 142.9 | A | 9, -0.83 | 38, -0.81 |
| 147.4 | A | 18, -2.21 | 31, -0.68 |
| 148.1 | A | 16, -1.62 | 24, -0.54 |
| 150.5 | A | 26, -2.75 | 19, -0.43 |
| 157.1 | A | 46, -3.98 | 14, -0.32 |
| 157.8 | A | 21, -2.62 | 17, -0.39 |
| 162.2 | A | 37, -2.82 | 13, -0.32 |
| 164.5 | A | 21, -2.07 | 23, -0.57 |
| 168.9 | A | 30, -1.86* | 15, -0.38 |
| 170.7 | A | 39, -5.13* | 25, -0.62 |
| 179.0 | A | 11, -1.18 | 46, -1.25 |
| 182.8 | A | 23, -3.25* | 26, -0.75 |
| 186.2 | A | 59, -4.57* | 16, -0.44 |
| 190.1 | A | 20, -2.95 | 12, -0.33 |
| 196.6 | A | 52, -5.69 | 17, -0.50 |
| 203.1 | A | 39, -3.95* | 16, -0.47 |
| 207.6 | A | 68, -8.31* | 10, -0.32 |
| 210.9 | A | 57, -6.14 | 11, -0.32 |
| 219.7 | A | 22, -3.26 | 8, -0.26 |
| 224.6 | A | 7, -0.96 | 8, -0.26 |
| 226.3 | A | 64, -7.94 | 8, -0.25 |
| 235.4 | A | 61, -8.98 | 3, -0.12 |
| 243.2 | A | 75, -10.94 | 3, -0.10 |
| 248.9 | A | 70, -9.99 | 6, -0.21 |
| 254.2 | A | 58, -8.60 | 4, -0.14 |
| 260.4 | A | 79, -11.88 | 2, -0.09 |
| 264.7 | A | 70, -9.91 | 3, -0.11 |
| 272.4 | A | 44, -9.35* | 5, -0.21 |
| 277.4 | A | 39, -5.73* | 11, -0.45 |
| 285.2 | A | 74, -9.56* | 5, -0.19 |
| 295.5 | A | 40, -7.98 | 6, -0.25 |
| 304.1 | A | 71, -13.27 | 5, -0.21 |
| 315.0 | A | 77, -14.43 | 2, -0.11 |
| 318.6 | A | 70, -11.20 | 2, -0.10 |
| 330.4 | A | 33, -9.28 | 8, -0.42 |
| 336.0 | A | 83, -16.33 | 3, -0.14 |
| 341.1 | A | 79, -15.44 | 2, -0.10 |
| 342.9 | A | 65, -11.10 | 5, -0.26 |
| 351.3 | A | 66, -14.47* | 6, -0.32 |
| 356.1 | A | 71, -15.91* | 2, -0.10 |
| 359.8 | A | 72, -14.36* | 3, -0.16 |
| 365.7 | A | 64, -10.96 | 4, -0.22 |
| 370.0 | A | 62, -12.36 | 3, -0.17 |
| 386.0 | A | 89, -18.89 | 2, -0.10 |
| 392.0 | A | 43, -12.65 | 6, -0.37 |
| 406.8 | A | 83, -17.92* | 2, -0.10 |
| 407.7 | A | 91, -21.06 | 2, -0.13 |
| 417.2 | A | 81, -15.70* | 1, -0.05 |
| 420.1 | A | 89, -22.14* | 0, -0.01 |
| 437.1 | A | 90, -22.26 | 1, -0.06 |
| 444.7 | A | 91, -23.30 | 0, -0.01 |
| 448.5 | A | 89, -21.76 | 1, -0.05 |
| 464.9 | A | 89, -24.16* | 1, -0.06 |
| 467.2 | A | 94, -24.05* | 0, -0.02 |
| 485.9 | A | 97, -27.03 | 0, -0.02 |
| 493.9 | A | 95, -26.74 | 1, -0.07 |
| 500.7 | A | 95, -26.98 | 0, -0.03 |
| 506.2 | A | 90, -25.88 | 1, -0.06 |
| 512.8 | A | 95, -27.79 | 0, -0.02 |
| 524.8 | A | 97, -29.05 | 1, -0.05 |
| 534.1 | A | 94, -28.60 | 0, -0.02 |
| 546.5 | A | 96, -29.92 | 0, -0.03 |
| 550.2 | A | 94, -29.43 | 1, -0.04 |
| 558.8 | A | 96, -30.58 | 0, -0.04 |
| 575.1 | A | 98, -32.08 | 0, -0.04 |
| 578.3 | A | 96, -31.71 | 0, -0.02 |
| 595.3 | A | 98, -33.36 | 0, -0.02 |
| 1569.4 | A | 100, -89.77 | 0, 0.00 |
| 1579.2 | A | 100, -90.33 | 0, 0.00 |

For a small change of mass, or a mode that the element dominates, and unless the mode mixes with a near one of its own symmetry, a shift is close to ω[√(1 − s(1 − m/m′)) − 1], where m and m′ are the two masses and s is the element's share of the kinetic energy. That is exact for a diatomic molecule, and for any mode to first order in the change of mass. For the mode at 1579 cm⁻¹ (A) with ¹⁸O that is 1579.2 × [√(1 − 1.000 × 0.1111) − 1] = -90.33 cm⁻¹, against -90.33 from the whole matrix. The shifts are harmonic, and leave out the change of volume and the disorder of a mixture of isotopes.

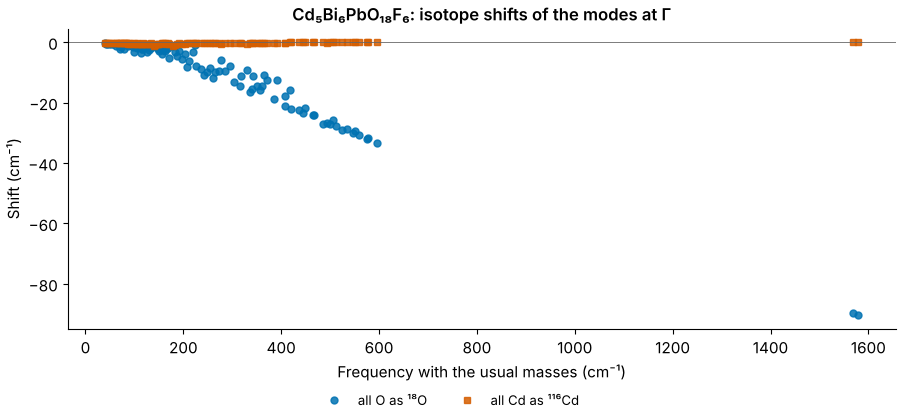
How far each real mode at Γ of ordering F1-6 (P1) moves when all atoms of one element are given another isotope's mass.
